# Growing a film: the amorphous limit and substrates: Np5Ge4F28, polymorph S4

The nominal charges in Np5Ge4F28 are Np +4, Ge +2 and F -1.

Five copies of S1, of 111 atoms each, were melted in the learned potential at 2000 K, which is superheated and no melting point, and held there for 4 ps. Each liquid was relaxed as it stood, and also cooled from 1500 to 400 K at 68.8 K/ps and then relaxed.

To melt it, the crystal was expanded and heated in steps. The slowest element's mean square displacement in each step, as the median of the five, and then in each held liquid over its second half:
```
1200 K  1.12 Å²
1600 K  1.92 Å²
2000 K  5.61 Å²
in the liquids: 5.6 6.0 6.7 11.0 6.4 Å²
```

Energies in meV/atom at 0 K. Strongest Bragg peak (S1 has 0.22; above 0.5 not counted as a glass, a test that a recrystallised sample would pass here). Share of the nominal anions bonded to another one.
```
melt  quench   E - E(S1)  V/V(S1)  Bragg peak  paired anions
   1  at once      +28.5     1.05        0.12           0.00
   2  at once      +52.1     1.16        0.12           0.00
   3  at once      +44.2     1.11        0.14           0.00
   4  at once      +38.8     1.17        0.15           0.00
   5  at once      +35.7     1.12        0.14           0.00
   1  cooled       +31.8     1.15        0.09           0.00
   2  cooled       +39.8     1.24        0.11           0.00
   3  cooled       +33.3     1.21        0.15           0.00
   4  cooled       +33.4     1.31        0.16           0.00
   5  cooled       +39.9     1.30        0.10           0.00
at once: 5 glasses, lowest +28.5, mean +39.9, standard deviation 8.9
cooled: 5 glasses, lowest +31.8, mean +35.6, standard deviation 3.9
```

The samples are small and were cooled in picoseconds, so a real amorphous film would lie lower, and the limit is an upper bound. The standard deviation is between melts, and leaves out the error of the potential. Only lattices were compared, with nothing calculated of the interface or of reactions at it. Matches in large cells often arise by chance.

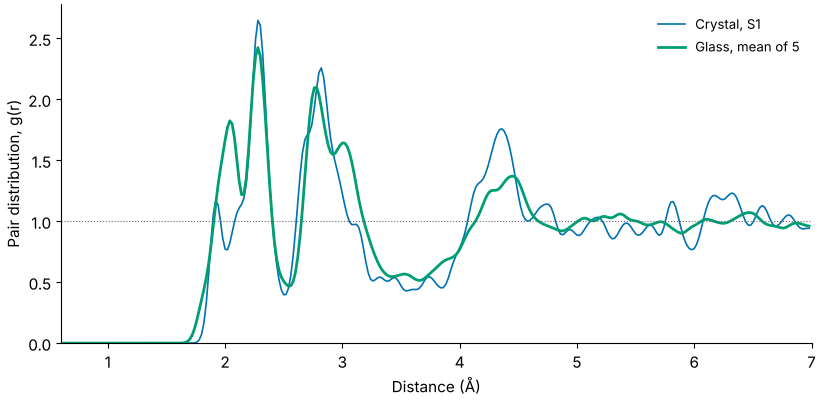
The pair distribution of all atoms in S1 and in the cooled glasses, broadened by 0.05 Å.

Each close polymorph's matches follow. Planes are indexed in the conventional cell on the first line, and a positive strain stretches the film.

```
S4: P1, a b c 8.314 8.408 8.599, angles 76.6 88.9 86.5, from DFT, at this ordering's positions with shared sites taken as one
substrate  face        film plane  cells, film:substrate  area (Å²)  film's strains (%)
LiF        (0 0 1)     (0 1 0)                       1:9       71.2  +1.72 -2.11
MgO        (0 0 1)     (0 1 0)                       1:8       70.1  +0.96 -2.85
Pt         (1 1 1)     (1 0 1)                      1:15      100.2  +2.38 -0.93
BaF2       (1 1 1)     (1 1 0)                       1:6       98.8  +2.47 -0.95
Cu         (1 1 1)     (1 1 0)                      1:18       98.8  +2.49 -0.92
CaF2       (0 0 1)     (1 0 1)                       1:7      102.5  +2.69 +1.03
substrates that match: 6 of 29
```

```
S11: P1, a b c 8.100 8.483 8.528, angles 93.3 98.1 91.2, from DFT
substrates that match: 0 of 29
```

```
F2: P1, a b c 8.081 8.316 8.654, angles 81.9 87.1 85.0, from DFT, at this ordering's positions with shared sites taken as one
substrate  face        film plane  cells, film:substrate  area (Å²)  film's strains (%)
ZnO        (0 0 0 1)   (1 0 0)                       1:8       72.3  +2.79 -1.26
SiC        (0 0 0 1)   (0 1 1)                      1:11       90.0  +1.50 -1.31
KTaO3      (1 1 0)     (0 1 1)                       1:4       89.7  +1.80 -1.96
GaAs       (1 1 0)     (0 1 1)                       1:4       90.3  +2.13 -1.64
CdTe       (1 1 0)     (0 1 1)                       1:3       90.3  +2.13 -1.64
TiO2       (1 1 0)     (1 1 0)                       1:5       95.6  +2.20 -2.18
substrates that match: 8 of 29, the first 6 shown
```

```
S9: P1, a b c 8.437 8.459 8.660, angles 109.0 93.0 92.9, from DFT
substrate  face        film plane  cells, film:substrate  area (Å²)  film's strains (%)
LiF        (0 0 1)     (0 0 1)                       1:9       71.2  +2.47 -2.55
substrates that match: 1 of 29
```

```
S3: P1, a b c 8.307 8.358 8.601, angles 80.4 89.3 87.9, from DFT
substrate  face        film plane  cells, film:substrate  area (Å²)  film's strains (%)
InP        (0 0 1)     (0 0 1)                       1:4       69.3  +1.86 -1.93
LiF        (0 0 1)     (0 1 0)                       1:9       71.2  +1.66 -2.00
MgO        (0 0 1)     (0 0 1)                       1:8       70.1  +2.45 -1.36
ZnO        (0 0 0 1)   (1 0 0)                       1:8       72.3  +2.99 -0.91
SiC        (0 0 0 1)   (0 1 1)                      1:11       90.0  +1.91 -2.80
Pt         (1 1 1)     (1 0 1)                      1:15      100.2  +2.15 -0.78
substrates that match: 7 of 29, the first 6 shown
```

```
F1: P1, a b c 8.157 8.395 10.300, angles 68.3 67.7 87.8, from DFT, at this ordering's positions with shared sites taken as one
substrate  face        film plane  cells, film:substrate  area (Å²)  film's strains (%)
SiC        (0 0 0 1)   (0 1 1)                      1:10       81.8  +0.84 -0.46
AlN        (0 0 0 1)   (0 1 1)                      1:10       83.3  +1.75 +0.43
substrates that match: 2 of 29
```

```
S26: P1, a b c 8.274 8.450 9.785, angles 68.1 65.1 89.4, from DFT
substrate  face        film plane  cells, film:substrate  area (Å²)  film's strains (%)
MgO        (0 0 1)     (0 0 1)                       1:8       70.1  +1.34 -1.04
InP        (0 0 1)     (0 0 1)                       1:4       69.3  +0.76 -1.61
LiF        (0 0 1)     (0 0 1)                       1:9       71.2  +2.11 -0.29
substrates that match: 3 of 29
```

```
S23: P1, a b c 8.275 8.453 9.795, angles 69.8 68.3 88.0, from DFT
substrate  face        film plane  cells, film:substrate  area (Å²)  film's strains (%)
MgO        (0 0 1)     (0 0 1)                       1:8       70.1  +2.25 -1.91
InP        (0 0 1)     (0 0 1)                       1:4       69.3  +1.66 -2.48
SiC        (0 0 0 1)   (0 1 1)                      1:10       81.8  +1.46 -2.08
AlN        (0 0 0 1)   (0 1 1)                      1:10       83.3  +2.37 -1.20
Pt         (1 1 1)     (1 0 1)                      1:12       80.2  +0.11 -2.67
substrates that match: 5 of 29
```

Those substrates' conventional cells, in Å, as relaxed in r²SCAN+rVV10:
```
LiF      Fm-3m     3.977 3.977 3.977
MgO      Fm-3m     4.187 4.187 4.187
Pt       Fm-3m     3.929 3.929 3.929
BaF2     Fm-3m     6.166 6.166 6.166
Cu       Fm-3m     3.561 3.561 3.561
CaF2     Fm-3m     5.413 5.413 5.413
ZnO      P6_3mc    3.231 3.231 5.201
SiC      P6_3mc    3.074 3.074 10.063
KTaO3    Pm-3m     3.982 3.982 3.982
GaAs     F-43m     5.649 5.649 5.649
CdTe     F-43m     6.523 6.523 6.523
TiO2     P4_2/mnm  4.583 4.583 2.951
InP      F-43m     5.887 5.887 5.887
AlN      P6_3mc    3.101 3.101 4.969
```
